# Fermi surface and conduction: SrSn3PbTe9, polymorph F1

The bands are VASP's, in r²SCAN, with a Hubbard U where the polymorph has one.

The nominal charges in SrSn3PbTe9 are Sr +2, Sn +4, Pb +4 and Te -2.

## Fermi surface and conduction of SrSn3PbTe9 (F1)

The values are those of state S7, which stands for the polymorph.

The cell, in Å, is the one relaxed in r²SCAN+rVV10, with 42 atoms. Tensors are in its Cartesian frame.

```
    4.4741    -0.0016    -0.0028
    0.0156    13.5622     0.0339
    0.3587     4.4454    22.6489
```

The density was found in r²SCAN without spin polarisation or U, in VASP, with plane waves to 500 eV on a 7×3×2 mesh. The levels were then calculated on a 16×6×4 mesh, at 196 distinct points, and BoltzTraP2's Fourier series carried them to a 125×45×21 one. All that took 10269 s on 60 CPUs (Intel Xeon). These are the levels of the 8 bands that come nearest to the Fermi level, in eV from VASP's value of it, at the 120 points where one is nearest.

| k | Band 180 | Band 181 | Band 182 | Band 183 | Band 184 | Band 185 | Band 186 | Band 187 |
| --- | --- | --- | --- | --- | --- | --- | --- | --- |
| (−0.312, 0.167, 0.5) | −0.561 | −0.272 | −0.109 | −0.002 | 0.078 | 0.783 | 0.840 | 1.111 |
| (−0.312, 0.333, 0) | −0.476 | −0.425 | −0.341 | −0.222 | 0.003 | 1.126 | 1.205 | 1.245 |
| (0.312, 0.333, 0.25) | −0.466 | −0.395 | −0.352 | −0.267 | 0.003 | 1.073 | 1.207 | 1.223 |
| (0.25, 0.5, 0.5) | −0.559 | −0.403 | −0.280 | −0.115 | 0.003 | 1.187 | 1.295 | 1.327 |
| (−0.062, 0, 0.25) | −0.475 | −0.278 | −0.075 | −0.004 | 0.054 | 0.680 | 0.713 | 0.778 |
| (0.062, 0, 0.25) | −0.470 | −0.276 | −0.085 | 0.005 | 0.053 | 0.677 | 0.715 | 0.777 |
| (−0.125, −0.167, 0.25) | −0.471 | −0.370 | −0.230 | −0.141 | 0.007 | 0.989 | 1.002 | 1.030 |
| (0.312, 0.167, 0.5) | −0.583 | −0.263 | −0.087 | 0.007 | 0.080 | 0.739 | 0.852 | 1.140 |
| (−0.312, −0.167, 0.25) | −0.523 | −0.263 | −0.084 | 0.010 | 0.071 | 0.738 | 0.850 | 1.167 |
| (0.5, 0.167, 0) | −0.726 | −0.564 | −0.261 | −0.186 | 0.011 | 1.057 | 1.097 | 1.147 |
| (0, 0.5, 0) | −0.478 | −0.404 | −0.158 | 0.012 | 0.463 | 0.908 | 0.984 | 1.015 |
| (0.062, 0, 0) | −0.476 | −0.278 | −0.090 | 0.013 | 0.030 | 0.677 | 0.718 | 0.780 |
| (−0.312, 0.167, 0.25) | −0.605 | −0.261 | −0.102 | 0.013 | 0.070 | 0.779 | 0.835 | 1.163 |
| (−0.438, −0.333, 0.25) | −0.626 | −0.384 | −0.250 | 0.013 | 0.092 | 0.805 | 0.891 | 1.132 |
| (0, −0.167, 0.25) | −0.491 | −0.462 | −0.125 | −0.013 | 0.259 | 0.420 | 0.465 | 0.603 |
| (0.312, −0.167, 0.25) | −0.531 | −0.270 | −0.100 | 0.013 | 0.099 | 0.784 | 0.836 | 1.092 |
| (0.438, 0.333, 0.5) | −0.613 | −0.376 | −0.228 | 0.013 | 0.097 | 0.802 | 0.862 | 1.032 |
| (0.125, 0, 0) | −0.436 | −0.396 | −0.388 | −0.094 | 0.014 | 1.056 | 1.078 | 1.177 |
| (−0.188, −0.333, 0.25) | −0.505 | −0.407 | −0.261 | −0.213 | 0.014 | 0.690 | 0.725 | 1.142 |
| (0.125, −0.167, 0.25) | −0.497 | −0.361 | −0.230 | −0.135 | 0.014 | 0.936 | 1.016 | 1.037 |
| (−0.25, 0, 0.25) | −0.357 | −0.323 | −0.296 | −0.060 | 0.015 | 0.602 | 0.679 | 0.860 |
| (0.25, 0, 0) | −0.359 | −0.297 | −0.258 | −0.049 | 0.017 | 0.605 | 0.667 | 0.858 |
| (0, 0.167, 0) | −0.502 | −0.472 | −0.176 | −0.017 | 0.271 | 0.398 | 0.487 | 0.604 |
| (0.438, 0.333, 0) | −0.579 | −0.408 | −0.292 | 0.017 | 0.082 | 0.806 | 0.890 | 1.173 |
| (−0.25, 0.333, 0) | −0.532 | −0.397 | −0.277 | −0.088 | −0.017 | 1.086 | 1.192 | 1.229 |
| (−0.438, 0.333, 0.25) | −0.585 | −0.405 | −0.290 | −0.017 | 0.080 | 0.837 | 0.872 | 1.106 |
| (0.438, 0.333, 0.25) | −0.584 | −0.400 | −0.265 | 0.018 | 0.085 | 0.804 | 0.860 | 1.054 |
| (−0.438, 0.333, 0.5) | −0.600 | −0.375 | −0.248 | −0.019 | 0.091 | 0.848 | 0.869 | 1.004 |
| (−0.438, 0.333, 0) | −0.605 | −0.397 | −0.273 | −0.020 | 0.083 | 0.849 | 0.881 | 1.171 |
| (0.312, 0.167, 0.25) | −0.598 | −0.262 | −0.070 | 0.020 | 0.096 | 0.740 | 0.841 | 1.105 |
| (0.25, 0, 0.5) | −0.370 | −0.344 | −0.287 | −0.062 | 0.020 | 0.606 | 0.694 | 0.859 |
| (0.375, 0.333, 0.25) | −0.503 | −0.429 | −0.098 | −0.021 | 0.044 | 0.833 | 0.907 | 1.063 |
| (0.438, −0.333, 0.25) | −0.641 | −0.370 | −0.229 | −0.021 | 0.093 | 0.853 | 0.879 | 1.091 |
| (0.25, 0, 0.25) | −0.367 | −0.287 | −0.283 | −0.055 | 0.022 | 0.608 | 0.684 | 0.857 |
| (0.188, −0.333, 0.25) | −0.505 | −0.365 | −0.302 | −0.212 | 0.022 | 0.659 | 0.715 | 1.052 |
| (0.375, 0.333, 0) | −0.481 | −0.427 | −0.118 | −0.023 | 0.038 | 0.834 | 0.918 | 1.154 |
| (−0.125, 0, 0.25) | −0.438 | −0.409 | −0.386 | −0.102 | 0.023 | 1.120 | 1.166 | 1.246 |
| (−0.062, −0.167, 0.25) | −0.485 | −0.343 | −0.119 | −0.023 | 0.069 | 0.434 | 0.504 | 1.022 |
| (0, 0.167, 0.5) | −0.510 | −0.488 | −0.168 | −0.023 | 0.286 | 0.402 | 0.460 | 0.606 |
| (0.375, 0.333, 0.5) | −0.518 | −0.415 | −0.094 | −0.024 | 0.052 | 0.831 | 0.901 | 1.094 |
| (−0.188, 0.5, 0.25) | −0.496 | −0.361 | −0.179 | −0.114 | −0.025 | 0.955 | 1.000 | 1.039 |
| (−0.375, −0.333, 0.25) | −0.497 | −0.420 | −0.109 | −0.025 | 0.046 | 0.832 | 0.909 | 1.159 |
| (−0.125, −0.333, 0.25) | −0.485 | −0.402 | −0.314 | −0.229 | −0.025 | 0.624 | 0.672 | 0.702 |
| (−0.125, 0.167, 0.5) | −0.502 | −0.382 | −0.224 | −0.159 | −0.025 | 0.984 | 1.019 | 1.038 |
| (0.312, 0.167, 0) | −0.560 | −0.256 | −0.068 | 0.026 | 0.076 | 0.739 | 0.842 | 1.113 |
| (−0.312, 0.167, 0) | −0.588 | −0.255 | −0.095 | 0.026 | 0.094 | 0.780 | 0.831 | 1.143 |
| (0.312, 0.333, 0) | −0.461 | −0.389 | −0.329 | −0.229 | −0.026 | 1.115 | 1.202 | 1.232 |
| (−0.188, 0.333, 0) | −0.496 | −0.388 | −0.268 | −0.146 | −0.026 | 0.658 | 0.715 | 1.056 |
| (0, 0.5, 0.25) | −0.522 | −0.409 | −0.154 | −0.026 | 0.440 | 0.936 | 0.991 | 1.044 |
| (0.125, 0, 0.25) | −0.448 | −0.407 | −0.383 | −0.089 | 0.028 | 1.076 | 1.160 | 1.190 |
| (0, 0.167, 0.25) | −0.542 | −0.474 | −0.224 | −0.028 | 0.302 | 0.378 | 0.479 | 0.607 |
| (0.062, −0.167, 0.25) | −0.470 | −0.358 | −0.097 | −0.028 | 0.072 | 0.439 | 0.495 | 1.045 |
| (0.125, 0.167, 0.5) | −0.492 | −0.386 | −0.238 | −0.151 | −0.028 | 1.004 | 1.016 | 1.053 |
| (−0.25, 0.5, 0.25) | −0.558 | −0.406 | −0.278 | −0.089 | 0.031 | 1.175 | 1.260 | 1.320 |
| (0.312, −0.333, 0.25) | −0.467 | −0.416 | −0.337 | −0.207 | −0.033 | 1.065 | 1.208 | 1.249 |
| (0.438, 0.167, 0) | −0.578 | −0.497 | −0.375 | −0.153 | 0.034 | 1.091 | 1.134 | 1.166 |
| (0.188, 0.333, 0) | −0.465 | −0.415 | −0.240 | −0.153 | −0.034 | 0.677 | 0.707 | 1.029 |
| (0.25, −0.333, 0.25) | −0.533 | −0.390 | −0.274 | −0.112 | −0.034 | 1.031 | 1.207 | 1.247 |
| (0.062, 0.5, 0.5) | −0.489 | −0.441 | −0.229 | −0.173 | 0.034 | 0.647 | 0.659 | 0.716 |
| (−0.375, 0.333, 0.25) | −0.499 | −0.425 | −0.120 | −0.052 | 0.036 | 0.865 | 0.909 | 1.129 |
| (0.062, 0, 0.5) | −0.470 | −0.278 | −0.079 | 0.036 | 0.049 | 0.679 | 0.712 | 0.772 |
| (0.125, 0, 0.5) | −0.448 | −0.420 | −0.379 | −0.088 | 0.036 | 1.109 | 1.222 | 1.267 |
| (0.125, 0.167, 0) | −0.437 | −0.369 | −0.226 | −0.138 | −0.037 | 0.940 | 0.984 | 1.019 |
| (−0.125, 0.167, 0) | −0.425 | −0.361 | −0.236 | −0.145 | −0.037 | 0.971 | 0.993 | 1.027 |
| (0.25, 0.333, 0.25) | −0.542 | −0.369 | −0.262 | −0.139 | −0.037 | 1.071 | 1.224 | 1.269 |
| (−0.312, 0.333, 0.25) | −0.472 | −0.441 | −0.363 | −0.208 | −0.037 | 1.145 | 1.206 | 1.255 |
| (0.188, 0.5, 0.25) | −0.493 | −0.331 | −0.206 | −0.082 | −0.037 | 0.906 | 0.963 | 1.005 |
| (0.125, −0.333, 0.25) | −0.462 | −0.452 | −0.297 | −0.196 | −0.037 | 0.622 | 0.669 | 0.688 |
| (0.25, 0.5, 0) | −0.554 | −0.410 | −0.265 | −0.047 | 0.039 | 1.066 | 1.215 | 1.258 |
| (0.188, 0.5, 0) | −0.495 | −0.339 | −0.152 | −0.061 | −0.040 | 0.880 | 0.965 | 1.003 |
| (0.5, 0.167, 0.25) | −0.714 | −0.568 | −0.269 | −0.175 | 0.040 | 1.051 | 1.057 | 1.097 |
| (0.312, 0.333, 0.5) | −0.460 | −0.401 | −0.346 | −0.265 | −0.040 | 1.126 | 1.215 | 1.244 |
| (0.25, 0.333, 0) | −0.529 | −0.373 | −0.244 | −0.099 | −0.041 | 1.039 | 1.220 | 1.261 |
| (0, 0, 0) | −0.485 | −0.385 | −0.218 | 0.042 | 0.095 | 0.327 | 0.360 | 0.424 |
| (−0.25, 0.333, 0.25) | −0.529 | −0.405 | −0.296 | −0.125 | −0.042 | 1.177 | 1.238 | 1.265 |
| (0.25, 0.5, 0.25) | −0.555 | −0.406 | −0.276 | −0.090 | 0.042 | 1.056 | 1.231 | 1.301 |
| (−0.375, 0.167, 0.5) | −0.612 | −0.217 | −0.174 | −0.044 | 0.092 | 0.959 | 1.003 | 1.067 |
| (0, 0, 0.25) | −0.491 | −0.392 | −0.210 | 0.045 | 0.114 | 0.331 | 0.357 | 0.422 |
| (−0.188, 0.333, 0.5) | −0.515 | −0.395 | −0.312 | −0.217 | −0.045 | 0.663 | 0.733 | 1.198 |
| (0.5, 0.5, 0) | −0.605 | 0.046 | 0.102 | 0.135 | 0.180 | 0.732 | 0.779 | 0.803 |
| (−0.312, 0, 0.25) | −0.419 | −0.391 | −0.225 | −0.109 | 0.047 | 0.861 | 0.972 | 1.082 |
| (−0.438, 0.167, 0) | −0.603 | −0.490 | −0.378 | −0.150 | 0.048 | 1.089 | 1.121 | 1.149 |
| (0.5, 0.5, 0.25) | −0.556 | 0.048 | 0.100 | 0.131 | 0.185 | 0.730 | 0.755 | 0.794 |
| (−0.375, 0.333, 0.5) | −0.499 | −0.406 | −0.118 | −0.050 | 0.048 | 0.863 | 0.905 | 1.054 |
| (0.375, 0.167, 0) | −0.612 | −0.184 | −0.122 | −0.066 | 0.049 | 0.920 | 1.016 | 1.132 |
| (−0.375, 0.333, 0) | −0.509 | −0.423 | −0.092 | −0.054 | 0.049 | 0.867 | 0.913 | 1.151 |
| (0.312, 0, 0.5) | −0.457 | −0.398 | −0.227 | −0.082 | 0.049 | 0.860 | 0.969 | 1.079 |
| (0.5, 0.5, 0.5) | −0.552 | 0.050 | 0.094 | 0.137 | 0.186 | 0.727 | 0.750 | 0.785 |
| (0.375, −0.333, 0.25) | −0.510 | −0.404 | −0.093 | −0.051 | 0.060 | 0.864 | 0.907 | 1.087 |
| (0.375, 0.167, 0.5) | −0.626 | −0.194 | −0.167 | −0.052 | 0.108 | 0.915 | 0.999 | 1.110 |
| (0.375, 0, 0.5) | −0.682 | −0.628 | −0.526 | −0.053 | 0.241 | 1.056 | 1.196 | 1.222 |
| (−0.438, 0.167, 0.25) | −0.598 | −0.488 | −0.389 | −0.141 | 0.054 | 1.071 | 1.108 | 1.140 |
| (−0.375, 0.167, 0.25) | −0.643 | −0.215 | −0.129 | −0.058 | 0.054 | 0.955 | 0.999 | 1.127 |
| (0.188, −0.167, 0.25) | −0.420 | −0.389 | −0.341 | −0.300 | −0.055 | 0.653 | 0.726 | 1.062 |
| (0.312, 0.5, 0) | −0.578 | −0.408 | −0.378 | −0.158 | −0.056 | 1.115 | 1.230 | 1.280 |
| (−0.25, −0.333, 0.25) | −0.532 | −0.373 | −0.254 | −0.122 | −0.056 | 1.151 | 1.228 | 1.261 |
| (−0.375, −0.167, 0.25) | −0.611 | −0.190 | −0.138 | −0.056 | 0.066 | 0.919 | 1.026 | 1.130 |
| (0.375, −0.167, 0.25) | −0.600 | −0.216 | −0.171 | −0.057 | 0.119 | 0.958 | 1.006 | 1.091 |
| (0.062, 0.167, 0.5) | −0.483 | −0.366 | −0.127 | −0.057 | 0.071 | 0.434 | 0.494 | 1.043 |
| (0.188, 0.333, 0.5) | −0.539 | −0.369 | −0.265 | −0.223 | −0.057 | 0.690 | 0.731 | 1.211 |
| (0, 0.5, 0.5) | −0.542 | −0.467 | −0.151 | −0.057 | 0.417 | 0.960 | 0.991 | 1.038 |
| (−0.312, −0.333, 0.25) | −0.456 | −0.393 | −0.328 | −0.231 | −0.059 | 1.147 | 1.221 | 1.247 |
| (0.312, 0.5, 0.25) | −0.599 | −0.406 | −0.375 | −0.172 | −0.060 | 1.059 | 1.238 | 1.258 |
| (−0.062, 0.5, 0.25) | −0.497 | −0.363 | −0.230 | −0.151 | 0.061 | 0.644 | 0.655 | 0.710 |
| (0.062, 0.333, 0.5) | −0.510 | −0.324 | −0.268 | −0.178 | 0.061 | 0.388 | 0.453 | 1.035 |
| (0.375, 0.167, 0.25) | −0.620 | −0.187 | −0.159 | −0.062 | 0.104 | 0.916 | 0.989 | 1.086 |
| (−0.188, −0.167, 0.25) | −0.451 | −0.381 | −0.345 | −0.305 | −0.062 | 0.668 | 0.730 | 1.125 |
| (0.5, 0, 0.5) | −0.768 | −0.517 | −0.243 | −0.062 | 0.402 | 1.004 | 1.038 | 1.100 |
| (−0.062, 0.167, 0.5) | −0.478 | −0.381 | −0.112 | −0.062 | 0.076 | 0.438 | 0.488 | 1.057 |
| (−0.25, 0.333, 0.5) | −0.531 | −0.394 | −0.295 | −0.153 | −0.062 | 1.149 | 1.233 | 1.295 |
| (0.438, 0.5, 0.25) | −0.511 | −0.183 | −0.159 | −0.114 | −0.063 | 0.955 | 1.002 | 1.042 |
| (−0.062, 0.167, 0) | −0.466 | −0.384 | −0.110 | −0.065 | 0.076 | 0.437 | 0.510 | 1.016 |
| (−0.312, 0.333, 0.5) | −0.460 | −0.428 | −0.358 | −0.209 | −0.065 | 1.106 | 1.191 | 1.252 |
| (0.5, −0.167, 0.25) | −0.762 | −0.554 | −0.277 | −0.159 | 0.066 | 1.056 | 1.079 | 1.111 |
| (0.438, 0.5, 0.5) | −0.514 | −0.183 | −0.160 | −0.111 | −0.066 | 0.947 | 0.991 | 1.011 |
| (−0.062, 0.333, 0.5) | −0.493 | −0.312 | −0.290 | −0.161 | 0.067 | 0.392 | 0.454 | 1.042 |
| (−0.375, 0.167, 0) | −0.627 | −0.215 | −0.126 | −0.068 | 0.074 | 0.955 | 1.004 | 1.125 |
| (−0.125, 0.333, 0) | −0.439 | −0.362 | −0.295 | −0.223 | −0.068 | 0.616 | 0.671 | 0.683 |
| (0.062, 0.167, 0) | −0.470 | −0.363 | −0.124 | −0.069 | 0.072 | 0.432 | 0.507 | 1.002 |
| (0.125, 0.333, 0) | −0.436 | −0.363 | −0.296 | −0.221 | −0.069 | 0.608 | 0.664 | 0.693 |

For the density VASP printed:

```
       N       E                     dE             d eps       ncg     rms          rms(c)
DAV:   1    -0.116291202175E+04   -0.11629E+04   -0.38211E+01 17610   0.244E+01    0.191E+01
DAV:   2    -0.118226137754E+04   -0.19349E+02   -0.11564E+02 18240   0.295E+01    0.244E+01
DAV:   3    -0.115424807236E+04    0.28013E+02   -0.94115E+01 19290   0.243E+01    0.141E+01
DAV:   4    -0.115589732843E+04   -0.16493E+01   -0.57616E+00 19920   0.721E+00    0.117E+01
DAV:   5    -0.115589603261E+04    0.12958E-02   -0.86059E-01 19950   0.517E+00    0.194E+00
DAV:   6    -0.115589964924E+04   -0.36166E-02   -0.25458E-01 19635   0.312E+00    0.253E+00
DAV:   7    -0.115590265213E+04   -0.30029E-02   -0.47479E-02 20970   0.913E-01    0.186E+00
DAV:   8    -0.115590259806E+04    0.54066E-04   -0.58667E-03 19500   0.540E-01    0.107E+00
DAV:   9    -0.115590150262E+04    0.10954E-02   -0.38155E-03 18330   0.320E-01    0.508E-01
DAV:  10    -0.115590064138E+04    0.86124E-03   -0.19636E-03 14565   0.252E-01    0.289E-01
DAV:  11    -0.115590047971E+04    0.16168E-03   -0.66345E-04 12510   0.144E-01    0.217E-01
DAV:  12    -0.115590045270E+04    0.27010E-04   -0.11838E-04  8400   0.903E-02    0.197E-01
DAV:  13    -0.115590034648E+04    0.10621E-03   -0.11194E-04  8370   0.114E-01    0.131E-01
DAV:  14    -0.115590021805E+04    0.12843E-03   -0.18876E-04  8310   0.104E-01    0.244E-02
DAV:  15    -0.115590024048E+04   -0.22429E-04   -0.27557E-04  8610   0.125E-01    0.182E-02
DAV:  16    -0.115590025057E+04   -0.10089E-04   -0.60261E-05  7530   0.824E-02    0.204E-02
DAV:  17    -0.115590024301E+04    0.75661E-05   -0.52161E-05  7305   0.925E-02
   1 F= -.11559002E+04 E0= -.11558780E+04  d E =-.444030E-01
```

### The Fermi surface

Counting the electrons on the fine mesh at 300 K puts the Fermi level −47 meV from VASP's. The sheets are:

| Band | Share of the zone filled | States per eV and cell | Speed (10⁶ m/s) | Width (eV) |
| --- | --- | --- | --- | --- |
| 181 | 0.992 | 0.184 | 0.68 | 0.70 |
| 182 | 0.968 | 1.30 | 0.47 | 0.63 |
| 183 | 0.716 | 6.09 | 0.41 | 0.56 |
| 184 | 0.324 | 5.69 | 0.40 | 0.77 |

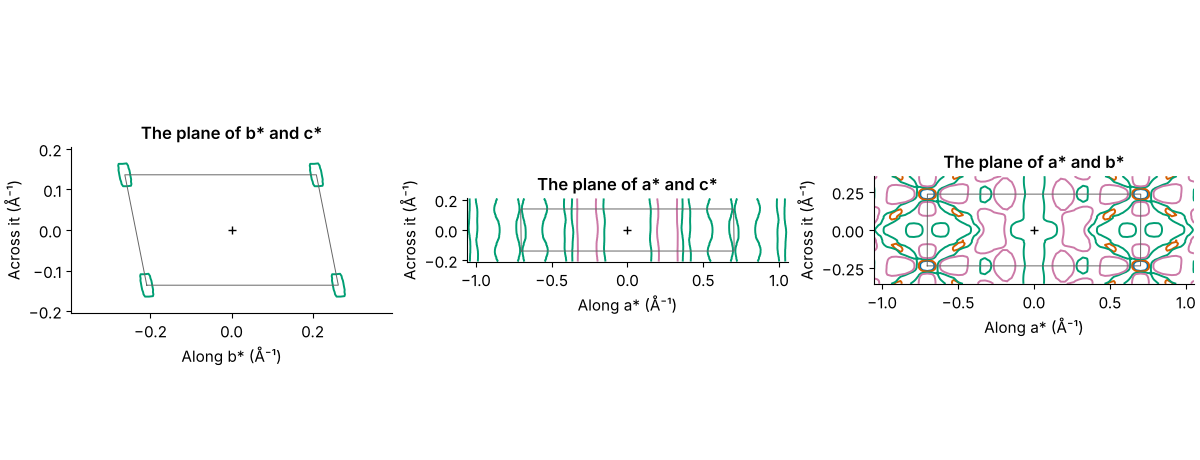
The Fermi surface of SrSn3PbTe9 (F1), cut by three planes through Γ, which the cross marks. The grey outline is one cell of the reciprocal lattice, whose a*, b* and c* lie along the Cartesian directions (1.00, 0.00, −0.02), (0.00, 0.98, −0.19) and (0.00, 0.00, 1.00). Colours tell the bands apart.

### Conduction

With one time τ between collisions, σ/τ = e² ∑ vv (−∂f/∂E) over a unit volume. At 300 K, in 10¹⁹ S/(m s), it is:

```
   11.210    -0.461    -0.035
   -0.461    14.834     0.040
   -0.035     0.040     0.699
```

Each principal value gives a plasma energy ħ√(σ/τε₀). With one free path λ instead, σ/λ is the same sum with each term over its speed. In 10¹⁴ S/m² it is:

```
    2.474    -0.054    -0.006
   -0.054     2.839     0.006
   -0.006     0.006     0.290
```

4 bands cross the Fermi level, with 0.32 states per eV and atom and a root mean square speed of 0.42×10⁶ m/s. The unscreened plasma energies along the principal axes are 0.58, 2.3 and 2.7 eV. The product of the resistivity and the free path is 54×10⁻¹⁶ Ω m², the inverse of the mean σ/λ, which is for grains side by side.

| T (K) | Fermi level (meV) | States per eV and atom | σ/τ (S/(m s)) | σ/τ on the coarser mesh | S (μV/K) | S on the coarser mesh |
| --- | --- | --- | --- | --- | --- | --- |
| 300 | −47 | 0.316 | 8.91×10¹⁹ | 3.07×10¹⁹ | +26.6 | +17.4 |
| 600 | −41 | 0.281 | 8.08×10¹⁹ | 2.87×10¹⁹ | +42.7 | +21.2 |
| 900 | −28 | 0.254 | 7.24×10¹⁹ | 2.64×10¹⁹ | +52.3 | +26.2 |

### Limits

With the bands that adjoin them, those at the Fermi level span at least 2.5 eV. A large cell folds its bands, so one band's width doesn't show that the electrons are localised. Two bands touch within 0.1 eV of the Fermi level. The Fourier series rounds that crossing, which tends to make the density of states too high and the speeds too low. Spin–orbit coupling, which is strong on Pb, may split bands and reshape the sheets. A mesh twice as coarse, on the same density, changes the mean σ/τ by 66%, and a Fourier series smooths the places where bands cross. Spin–orbit coupling is left out. The time between collisions wasn't calculated, since that needs the coupling to phonons, so no resistivity is predicted. One time for all carriers often gives a metal's Seebeck coefficient the wrong sign.
